# Phonon polaritons: TiXeO3, polymorph S7

The nominal charges in TiXeO3 are Ti +4, Xe +2 and O -2.

The modes are from r²SCAN+rVV10, and the response to a field from HSE06, in our DFT code. The log of the vibrations tells of the spins. The mode at 3 cm⁻¹ (A) can't be told from zero, as the noise in the force constants is worth up to 5 cm⁻¹ there. Such modes are left out below.

Light and a polar vibration of the same frequency mix into a phonon polariton. Its wave vector is k = 2πν√ε(ν), where ε(ν) is ε∞ plus each mode's S/(ν₀² − ν²). The strengths S follow from the Born charges and the modes, and are printed in the log of the infrared spectrum.

With ε∞ of 2.796, 3.343 and 2.273 along x, y and z, and without damping, these give the following. A dash marks a negative permittivity, at which no wave travels. Only the diagonal is used, which is approximate in a crystal of this low symmetry.

| cm⁻¹ | ε xx | ε yy | ε zz | k/2π along x, y, z's fields (cm⁻¹) |
| --- | --- | --- | --- | --- |
| 25.4 | 7.61 | 16.43 | 2.46 | 70 103 40 |
| 50.4 | 7.66 | 16.79 | 2.46 | 140 207 79 |
| 75.4 | 7.80 | 17.54 | 2.45 | 211 316 118 |
| 100.4 | 8.02 | 18.76 | 2.45 | 284 435 157 |
| 125.4 | 8.34 | 20.76 | 2.46 | 362 571 197 |
| 150.4 | 8.82 | 24.28 | 2.46 | 447 741 236 |
| 175.4 | 9.60 | 31.56 | 2.47 | 543 985 275 |
| 200.4 | 11.08 | 54.45 | 2.47 | 667 1479 315 |
| 225.4 | 15.35 | -805.88 | 2.33 | 883 – 344 |
| 250.4 | -41.39 | -27.24 | 2.47 | – – 394 |
| 275.4 | 2.58 | -9.71 | 2.48 | 442 – 434 |
| 300.4 | 6.24 | -2.66 | 2.49 | 750 – 474 |
| 325.4 | 8.40 | 1.26 | 2.50 | 943 365 514 |
| 350.4 | 10.73 | 3.49 | 2.50 | 1148 654 554 |
| 375.4 | 14.29 | 6.56 | 2.52 | 1419 962 596 |
| 400.4 | 21.96 | 9.34 | 2.54 | 1876 1223 638 |
| 425.4 | 56.51 | 13.18 | 2.56 | 3198 1544 681 |
| 450.4 | -63.74 | 20.25 | 2.59 | – 2027 724 |
| 475.4 | -17.47 | 42.24 | 2.62 | – 3090 770 |
| 500.4 | -9.02 | -303.59 | 2.61 | – – 809 |
| 525.4 | -5.46 | -29.94 | 2.73 | – – 868 |
| 550.4 | -3.49 | -14.59 | 2.89 | – – 935 |
| 575.4 | -2.24 | -8.99 | 4.15 | – – 1172 |
| 600.4 | -1.38 | -6.06 | 2.43 | – – 937 |
| 625.4 | -0.76 | -4.24 | 2.77 | – – 1041 |
| 650.4 | -0.28 | -2.99 | 3.07 | – – 1139 |
| 675.4 | 0.10 | -2.08 | 3.67 | 215 – 1293 |
| 700.4 | 0.40 | -1.39 | 6.56 | 446 – 1794 |
| 725.4 | 0.65 | -0.84 | -1.96 | 587 – – |
| 750.4 | 0.86 | -0.40 | 0.86 | 697 – 694 |
| 775.4 | 1.04 | -0.03 | 1.43 | 791 – 926 |
| 800.4 | 1.19 | 0.28 | 1.67 | 875 426 1036 |
| 825.4 | 1.32 | 0.55 | 1.81 | 949 610 1111 |
| 850.4 | 1.44 | 0.77 | 1.90 | 1019 747 1172 |
| 875.4 | 1.54 | 0.97 | 1.96 | 1085 862 1225 |
| 900.4 | 1.63 | 1.14 | 2.00 | 1148 963 1275 |
| 925.4 | 1.71 | 1.30 | 2.04 | 1208 1054 1321 |
| 950.4 | 1.78 | 1.43 | 2.07 | 1267 1138 1366 |
| 975.4 | 1.84 | 1.56 | 2.09 | 1323 1217 1409 |
| 1000.4 | 1.90 | 1.67 | 2.11 | 1378 1291 1452 |
| 1025.4 | 1.95 | 1.77 | 2.12 | 1432 1363 1494 |
| 1050.4 | 2.00 | 1.86 | 2.13 | 1485 1431 1535 |
| 1075.4 | 2.04 | 1.94 | 2.15 | 1536 1497 1575 |
| 1100.4 | 2.08 | 2.01 | 2.16 | 1587 1562 1616 |
| 1125.4 | 2.12 | 2.08 | 2.16 | 1638 1624 1656 |
| 1150.4 | 2.15 | 2.15 | 2.17 | 1687 1685 1695 |
| 1175.4 | 2.18 | 2.20 | 2.18 | 1736 1745 1735 |
| 1200.4 | 2.21 | 2.26 | 2.18 | 1785 1804 1774 |
| 1225.4 | 2.24 | 2.31 | 2.19 | 1833 1862 1813 |
| 1250.4 | 2.26 | 2.36 | 2.19 | 1881 1919 1852 |
| 1275.4 | 2.29 | 2.40 | 2.20 | 1929 1976 1891 |
| 1300.4 | 2.31 | 2.44 | 2.20 | 1976 2031 1930 |
| 1325.4 | 2.33 | 2.48 | 2.21 | 2022 2086 1969 |
| 1350.4 | 2.35 | 2.51 | 2.21 | 2069 2141 2007 |
| 1375.4 | 2.37 | 2.55 | 2.21 | 2115 2195 2046 |
| 1400.4 | 2.38 | 2.58 | 2.22 | 2161 2248 2085 |
| 1425.4 | 2.40 | 2.61 | 2.22 | 2207 2301 2123 |
| 1450.4 | 2.41 | 2.63 | 2.22 | 2253 2354 2162 |
| 1475.4 | 2.43 | 2.66 | 2.22 | 2298 2406 2200 |
| 1500.4 | 2.44 | 2.68 | 2.23 | 2344 2459 2238 |
| 1525.4 | 2.45 | 2.71 | 2.23 | 2389 2510 2277 |
| 1550.4 | 2.46 | 2.73 | 2.23 | 2434 2562 2315 |
| 1575.4 | 2.48 | 2.75 | 2.23 | 2479 2613 2353 |
| 1600.4 | 2.49 | 2.77 | 2.23 | 2524 2664 2391 |
| 1625.4 | 2.50 | 2.79 | 2.23 | 2568 2715 2429 |
| 1650.4 | 2.51 | 2.81 | 2.24 | 2613 2765 2468 |
| 1675.4 | 2.52 | 2.82 | 2.24 | 2657 2816 2506 |
| 1700.4 | 2.52 | 2.84 | 2.24 | 2701 2866 2544 |
| 1725.4 | 2.53 | 2.86 | 2.24 | 2746 2916 2582 |
| 1750.4 | 2.54 | 2.87 | 2.24 | 2790 2966 2620 |
| 1775.4 | 2.55 | 2.88 | 2.24 | 2834 3015 2658 |
| 1800.4 | 2.56 | 2.90 | 2.24 | 2878 3065 2696 |
| 1825.4 | 2.56 | 2.91 | 2.24 | 2922 3114 2734 |
| 1850.4 | 2.57 | 2.92 | 2.24 | 2966 3164 2772 |
| 1875.4 | 2.58 | 2.93 | 2.25 | 3009 3213 2810 |
| 1900.4 | 2.58 | 2.95 | 2.25 | 3053 3262 2848 |
| 1925.4 | 2.59 | 2.96 | 2.25 | 3097 3311 2886 |
| 1950.4 | 2.59 | 2.97 | 2.25 | 3140 3360 2924 |
| 1975.4 | 2.60 | 2.98 | 2.25 | 3184 3408 2962 |
| 2000.4 | 2.60 | 2.99 | 2.25 | 3227 3457 3000 |

Where some of the whole tensor's principal values are negative and others positive the crystal is hyperbolic, and guides light on cones. These are the ranges over which the number of negative values stays the same, leaving out those narrower than 3 cm⁻¹:

| From (cm⁻¹) | To (cm⁻¹) | Signs |
| --- | --- | --- |
| 224 | 247 | one principal value negative |
| 247 | 252 | two negative |
| 252 | 267 | two negative |
| 268 | 316 | one principal value negative |
| 439 | 497 | one principal value negative |
| 498 | 580 | two negative |
| 583 | 667 | two negative |
| 668 | 713 | one principal value negative |
| 713 | 736 | two negative |
| 736 | 777 | one principal value negative |

A flat face binds a surface polariton near where ε rises through −1, and a small sphere resonates where it rises through −2. Taking each axis as if it were isotropic, and leaving out crossings that lie within 1 cm⁻¹ of a mode with strength along that axis:

| Axis | ε = −1 (cm⁻¹) | ε = −2 (cm⁻¹) |
| --- | --- | --- |
| x | 266, 615 | 264, 582 |
| y | 310, 718 | 304, 678 |
| z | 582, 729 | 582, 725 |

With a break of under 0.5 cm⁻¹ taken as none, the widest band in which ε is under −1 is 439.3–614.8 cm⁻¹ along x, 497.5–717.6 cm⁻¹ along y and 712.8–729.1 cm⁻¹ along z. Such a band can end within 1 cm⁻¹ of a mode, and so at a crossing that the table leaves out.

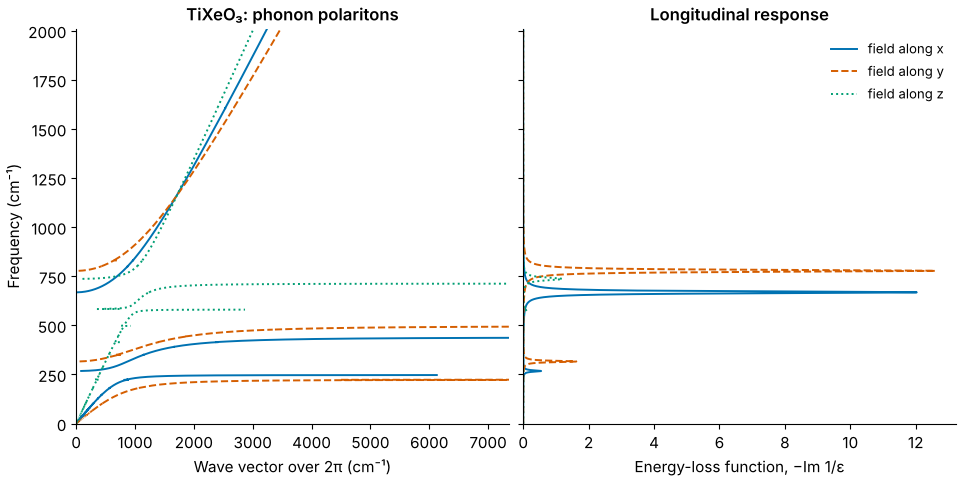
Left: the dispersion of light in polymorph S7 of TiXeO3, without damping, for a field along each Cartesian axis. No wave travels where a curve is missing. Right: the energy-loss function with the assumed widths, which peaks at the longitudinal frequencies.

The widest ranges over which it is hyperbolic without a break, on a grid with steps of 0.33 cm⁻¹, are 583–777, 439–580 and 224–316 cm⁻¹.
